# Field gradients at the nuclei: LiScAlPbBr9, polymorph F1

The nominal charges in LiScAlPbBr9 are Li +1, Sc +3, Al +3, Pb +2 and Br -1.

A nucleus with a spin above 1/2 isn't spherical, so its energy depends on its direction in the gradient of the electric field at its site. That gradient is a traceless tensor, zero at a cubic site, and comes mostly from the atom's own p and d electrons close to the nucleus. It is therefore a sensitive mark of how a site is bonded. Its principal values are ordered so that |Vxx| ≤ |Vyy| ≤ |Vzz|, and it is described by Vzz and the asymmetry η = |Vxx − Vyy|/|Vzz|. The sign of Vzz means little where η is near 1.

VASP finds the tensor from the all-electron density that the PAW method rebuilds inside each atom. The structures are held as they were relaxed in r²SCAN+rVV10, and the dispersion term, which hardly touches the density, is left out here. Each run is made in r²SCAN and again in LAK, a meta-GGA of another design, and the difference is the error bar. Each functional has its own zero of total energy, so the two energies can't be compared. The bar shows how far a value hangs on the functional, and leaves out the error of the structure, vibrations and spin–orbit coupling. Like atoms' values are averaged. A gradient under 0.005×10²¹ V/m² is within the numerical noise, and gets no η or coupling.

The coupling C_Q = eQVzz/h sets the levels of H = h C_Q [3Iz² − I(I + 1) + η(Ix² − Iy²)]/(4I(2I − 1)), whose transitions in no magnetic field are the lines of quadrupole resonance. Nuclear constants, which are inputs: ⁷Li, spin 3/2, Q = -40 mb; ²⁷Al, spin 5/2, Q = 146.6 mb; ⁴⁵Sc, spin 7/2, Q = -220 mb; ⁷⁹Br, spin 3/2, Q = 308.7 mb. The usual NMR nuclei of Pb have no quadrupole moment, so their gradients split no NMR line.

Ordering of polymorph F1: F1-1, P1, 52 atoms, standing for orderings with 100% of the polymorph's weight at 300 K.

For reference, LiAlBr4, ScBr3 and PbBr2 are relaxed in the same way and put through the same calculation. They made up the lowest mixture of competing phases at 0 K in the learned potential of the structure search. DFT may favour another mixture, so a sample that split could hold other phases, with other spectra.

## LiScAlPbBr9, polymorph F1, ordering F1-1

Within 0.02 Å its space group is P1, and its cell of 52 atoms has these vectors in Å, which fix x, y and z: a₁ = (6.8191, 0.0000, 0.0000); a₂ = (0.5598, 14.8067, 0.0000); a₃ = (2.6946, 1.6424, 15.9710). Each atom's number in VASP's tables for this cell (a supercell has its own), its site and its fractional coordinates are:

```
  1 Li1   0.32783 0.45527 0.53902
  2 Li2   0.60033 0.00049 0.99864
  3 Li1   0.32716 0.95548 0.53890
  4 Li2   0.60042 0.50075 0.99859
  5 Al1   0.43885 0.11874 0.38374
  6 Al2   0.77487 0.39013 0.61109
  7 Al1   0.43854 0.61864 0.38376
  8 Al2   0.77508 0.89024 0.61112
  9 Sc1   0.14663 0.08377 0.89137
 10 Sc2   0.05267 0.41885 0.10542
 11 Sc1   0.14657 0.58382 0.89130
 12 Sc2   0.05263 0.91884 0.10552
 13 Br1   0.29464 0.16081 0.26607
 14 Br2   0.09023 0.07460 0.73825
 15 Br3   0.10920 0.42764 0.25697
 16 Br4   0.48578 0.98977 0.85164
 17 Br5   0.23214 0.08010 0.04763
 18 Br6   0.20197 0.12221 0.50241
 19 Br7   0.55572 0.46804 0.38935
 20 Br8   0.79277 0.16397 0.93139
 21 Br9   0.69723 0.21432 0.38215
 22 Br10  0.31120 0.24047 0.85501
 23 Br11  0.88751 0.26260 0.13745
 24 Br12  0.50255 0.30229 0.60584
 25 Br13  0.40537 0.33982 0.06215
 26 Br14  0.65205 0.53834 0.60372
 27 Br15  0.02487 0.37352 0.49989
 28 Br16  0.96757 0.42394 0.94688
 29 Br17  0.71426 0.01335 0.14346
 30 Br18  0.89693 0.34400 0.73326
 31 Br1   0.29462 0.66075 0.26602
 32 Br2   0.09009 0.57465 0.73818
 33 Br3   0.10919 0.92763 0.25707
 34 Br4   0.48572 0.48984 0.85157
 35 Br5   0.23208 0.58015 0.04756
 36 Br6   0.20145 0.62203 0.50234
 37 Br7   0.55576 0.96810 0.38936
 38 Br8   0.79270 0.66403 0.93131
 39 Br9   0.69682 0.71424 0.38228
 40 Br10  0.31118 0.74052 0.85496
 41 Br11  0.88745 0.76259 0.13755
 42 Br12  0.50254 0.80255 0.60588
 43 Br13  0.40530 0.83975 0.06226
 44 Br14  0.65299 0.03855 0.60375
 45 Br15  0.02493 0.87348 0.49988
 46 Br16  0.96763 0.92388 0.94697
 47 Br17  0.71432 0.51339 0.14341
 48 Br18  0.89720 0.84395 0.73325
 49 Pb1   0.52007 0.34123 0.23040
 50 Pb2   0.67879 0.15864 0.76619
 51 Pb1   0.52005 0.84120 0.23052
 52 Pb2   0.67867 0.65869 0.76609
```

| Site | Atoms in the cell | Neighbours (within 1.2 times either atom's nearest, as they are or scaled by covalent radii, with no atom but hydrogen between; a cation among anions lists only those) |
| --- | --- | --- |
| Li1 | 2 | 5 Br at 2.63–2.96 Å |
| Li2 | 2 | 6 Br at 2.63–2.83 Å |
| Al1 | 2 | 4 Br at 2.30–2.34 Å |
| Al2 | 2 | 4 Br at 2.30–2.33 Å |
| Sc1 | 2 | 6 Br at 2.59–2.70 Å |
| Sc2 | 2 | 6 Br at 2.58–2.73 Å |
| Br1 | 2 | 1 Al at 2.31 Å; 1 Pb at 3.09 Å |
| Br2 | 2 | 1 Sc at 2.60 Å; 1 Pb at 3.01 Å |
| Br3 | 2 | 1 Sc at 2.58 Å; 1 Pb at 3.02 Å |
| Br4 | 2 | 1 Li at 2.66 Å; 1 Sc at 2.68 Å; 1 Pb at 2.97 Å |
| Br5 | 2 | 2 Sc at 2.70–2.73 Å; 1 Li at 2.77 Å |
| Br6 | 2 | 1 Al at 2.31 Å; 1 Li at 2.62 Å |
| Br7 | 2 | 1 Al at 2.34 Å; 1 Li at 2.66 Å; 1 Pb at 3.40 Å |
| Br8 | 2 | 1 Sc at 2.66 Å; 1 Li at 2.83 Å; 1 Pb at 2.93 Å |
| Br9 | 2 | 1 Al at 2.30 Å; 1 Pb at 3.30 Å |
| Br10 | 2 | 1 Sc at 2.59 Å; 1 Pb at 2.96 Å |
| Br11 | 2 | 1 Sc at 2.58 Å; 1 Pb at 2.97 Å |
| Br12 | 2 | 1 Al at 2.33 Å; 1 Li at 2.73 Å |
| Br13 | 2 | 1 Sc at 2.66 Å; 1 Li at 2.79 Å; 1 Pb at 2.97 Å |
| Br14 | 2 | 1 Al at 2.32 Å; 1 Li at 2.96 Å; 1 Pb at 3.38 Å |
| Br15 | 2 | 1 Al at 2.30 Å; 1 Li at 2.63 Å |
| Br16 | 2 | 2 Sc at 2.70–2.73 Å; 1 Li at 2.75 Å |
| Br17 | 2 | 1 Li at 2.63 Å; 1 Sc at 2.67 Å; 1 Pb at 3.02 Å |
| Br18 | 2 | 1 Al at 2.31 Å; 1 Pb at 3.13 Å |
| Pb1 | 2 | 7 Br at 2.97–3.40 Å |
| Pb2 | 2 | 6 Br at 2.93–3.37 Å |

The main run is in r²SCAN, on a 4×2×2 mesh of k-points. Its settings, its last cycles and its gradients are:

```
ENCUT = 600
LASPH = True
EDIFF = 1.0399999999999999e-05
ISMEAR = 0
SIGMA = 0.03
METAGGA = R2SCAN
LEFG = True

       N       E                     dE             d eps       ncg     rms          rms(c)
DAV:   8    -0.879629292773E+03   -0.40482E-04   -0.17661E-04  9000   0.618E-02    0.132E-02
DAV:   9    -0.879629311548E+03   -0.18775E-04   -0.13239E-05  5040   0.186E-02    0.785E-03
DAV:  10    -0.879629308722E+03    0.28258E-05   -0.50288E-06  4740   0.192E-02
   1 F= -.87962931E+03 E0= -.87962931E+03  d E =-.509949E-86

Electric field gradients (V/A^2)
---------------------------------------------------------------------
 ion       V_xx      V_yy      V_zz      V_xy      V_xz      V_yz
---------------------------------------------------------------------
   1      -0.117    -0.478     0.595     0.082    -0.231     0.219
   2      -0.012     0.374    -0.362    -0.070    -0.238    -0.123
   3      -0.116    -0.485     0.600     0.082    -0.226     0.220
   4      -0.012     0.373    -0.362    -0.070    -0.238    -0.122
   5      -2.147     3.722    -1.575    -4.536     0.980     3.841
   6      -2.055     3.765    -1.710     3.323     1.715     2.361
   7      -2.142     3.744    -1.602    -4.508     1.002     3.843
   8      -2.011     3.680    -1.669     3.317     1.691     2.366
   9       3.573    -3.229    -0.344    -3.969    -1.415     1.672
  10       2.164    -1.994    -0.170    -1.859    -1.270    -0.793
  11       3.563    -3.224    -0.339    -3.978    -1.428     1.671
  12       2.159    -1.993    -0.165    -1.853    -1.263    -0.793
  13     -39.051   -55.901    94.952    16.954   175.769  -103.772
  14      48.316  -100.681    52.365   -60.073    23.820    39.177
  15      48.205   -97.732    49.527   -55.339    28.115    27.704
  16      22.093    34.503   -56.596   -10.916   -60.174   -51.818
  17     -32.663   -10.611    43.274    51.594    28.516   -33.207
  18     -36.960   -93.009   129.970   -48.109  -197.104    -0.935
  19    -139.433   209.129   -69.697  -107.791    -2.570    -4.651
  20      23.037   -95.956    72.919   -48.927    49.432    28.213
  21     111.625    27.186  -138.812   182.746    27.190   -52.934
  22      24.133    61.084   -85.217    -2.722  -108.844     5.735
  23      24.301    61.058   -85.359     4.354  -107.525    10.136
  24     146.993    11.032  -158.025   140.738    44.880   -54.724
  25      25.645   -85.278    59.633   -49.237    35.175    19.594
  26     -80.134   215.588  -135.454  -113.459    53.382    18.714
  27      60.022  -149.482    89.460    -3.810  -187.804    89.502
  28     -31.786    -7.026    38.812    53.423    25.442   -33.471
  29      23.473    26.585   -50.058   -21.084   -52.503   -42.540
  30     -58.553   -55.798   114.352    18.143   168.445  -112.087
  31     -39.414   -55.712    95.125    16.964   175.650  -103.791
  32      48.477  -100.727    52.250   -60.016    23.977    39.162
  33      48.156   -97.662    49.505   -55.346    28.147    27.684
  34      22.125    34.514   -56.640   -10.862   -60.171   -51.856
  35     -32.612   -10.619    43.231    51.600    28.581   -33.205
  36     -36.282   -93.466   129.748   -48.240  -197.238    -1.139
  37    -139.473   209.339   -69.867  -107.481    -2.699    -4.636
  38      23.035   -95.917    72.882   -48.838    49.381    28.135
  39     111.385    27.310  -138.694   182.718    27.467   -52.833
  40      24.159    61.028   -85.187    -2.693  -108.920     5.872
  41      24.275    61.020   -85.295     4.399  -107.561    10.179
  42     147.368    10.799  -158.167   140.527    44.912   -54.689
  43      25.650   -85.159    59.508   -49.194    35.071    19.602
  44     -81.292   216.319  -135.027  -113.075    53.017    18.536
  45      59.563  -149.006    89.443    -3.720  -187.630    89.867
  46     -31.760    -7.099    38.859    53.481    25.406   -33.460
  47      23.432    26.636   -50.068   -21.111   -52.539   -42.564
  48     -58.362   -55.731   114.094    18.100   168.349  -112.391
  49     -35.263    26.007     9.256    46.938    52.902     4.705
  50     -24.094    32.466    -8.372    40.181    54.497    -1.833
  51     -35.288    25.972     9.316    47.079    52.958     4.645
  52     -24.308    32.266    -7.958    40.279    54.908    -1.610
```

For an error bar it is repeated in LAK, on a 4×2×2 mesh of k-points. Its settings, its last cycles and its gradients are:

```
ENCUT = 600
LASPH = True
EDIFF = 1.0399999999999999e-05
ISMEAR = 0
SIGMA = 0.03
METAGGA = LAK
LEFG = True

       N       E                     dE             d eps       ncg     rms          rms(c)
DAV:   8     0.726553812462E+03   -0.11222E-03   -0.29991E-04  9195   0.926E-02    0.230E-02
DAV:   9     0.726553714465E+03   -0.97997E-04   -0.68225E-05  8040   0.342E-02    0.107E-02
DAV:  10     0.726553712769E+03   -0.16966E-05   -0.15177E-05  5070   0.226E-02
   1 F= 0.72655371E+03 E0= 0.72655371E+03  d E =-.541264-100

Electric field gradients (V/A^2)
---------------------------------------------------------------------
 ion       V_xx      V_yy      V_zz      V_xy      V_xz      V_yz
---------------------------------------------------------------------
   1      -0.095    -0.503     0.598     0.091    -0.251     0.209
   2       0.070     0.322    -0.392    -0.069    -0.282    -0.190
   3      -0.094    -0.513     0.607     0.091    -0.248     0.211
   4       0.070     0.322    -0.392    -0.069    -0.282    -0.189
   5      -2.132     3.738    -1.606    -4.613     0.967     3.907
   6      -2.002     3.790    -1.788     3.349     1.730     2.390
   7      -2.126     3.760    -1.633    -4.585     0.989     3.909
   8      -1.958     3.704    -1.746     3.343     1.705     2.396
   9       3.909    -3.564    -0.345    -3.964    -1.372     1.510
  10       2.414    -2.345    -0.068    -1.772    -1.189    -1.019
  11       3.891    -3.566    -0.325    -3.973    -1.383     1.506
  12       2.403    -2.342    -0.061    -1.765    -1.181    -1.021
  13     -36.131   -63.873   100.004     8.396   173.915   -99.664
  14      38.966   -95.340    56.374   -53.638    24.786    35.761
  15      38.480   -92.986    54.506   -48.452    28.983    24.893
  16      24.738    30.410   -55.148   -15.528   -57.263   -45.436
  17     -32.591   -11.278    43.869    52.473    29.312   -34.332
  18     -35.951   -94.803   130.754   -44.434  -195.070    -0.248
  19    -132.864   209.679   -76.816  -106.988    -3.859   -10.262
  20      25.819   -90.763    64.944   -50.306    43.328    26.858
  21     112.923    27.642  -140.565   183.556    21.351   -45.559
  22      19.625    60.966   -80.592     3.676  -100.567     1.312
  23      20.375    61.158   -81.533    10.328   -99.135     5.654
  24     148.688     9.096  -157.785   142.293    39.912   -46.928
  25      28.210   -80.114    51.905   -50.553    29.174    18.770
  26     -77.066   215.218  -138.152  -114.908    46.151    11.960
  27      57.408  -146.864    89.456    -6.247  -186.841    86.328
  28     -31.641    -7.250    38.891    54.323    25.959   -34.596
  29      26.248    22.730   -48.977   -25.744   -49.684   -36.210
  30     -55.267   -64.006   119.272     9.135   166.545  -108.540
  31     -36.487   -63.693   100.180     8.403   173.789   -99.697
  32      39.125   -95.388    56.263   -53.573    24.954    35.752
  33      38.432   -92.908    54.476   -48.454    29.016    24.873
  34      24.774    30.424   -55.198   -15.468   -57.255   -45.468
  35     -32.531   -11.284    43.814    52.467    29.379   -34.326
  36     -35.281   -95.258   130.539   -44.538  -195.210    -0.421
  37    -132.925   209.869   -76.943  -106.684    -3.989   -10.251
  38      25.818   -90.723    64.905   -50.213    43.278    26.788
  39     112.696    27.758  -140.454   183.528    21.618   -45.445
  40      19.656    60.911   -80.567     3.708  -100.648     1.452
  41      20.343    61.120   -81.463    10.371   -99.169     5.704
  42     149.046     8.868  -157.914   142.108    39.938   -46.866
  43      28.211   -79.993    51.782   -50.502    29.066    18.776
  44     -78.195   215.945  -137.751  -114.501    45.804    11.777
  45      56.955  -146.391    89.436    -6.161  -186.675    86.676
  46     -31.614    -7.322    38.936    54.381    25.925   -34.585
  47      26.205    22.782   -48.986   -25.773   -49.723   -36.237
  48     -55.096   -63.924   119.020     9.078   166.447  -108.841
  49     -32.932    27.264     5.668    46.080    49.943     2.635
  50     -21.096    34.830   -13.734    39.905    49.892    -1.262
  51     -32.968    27.232     5.735    46.223    50.015     2.578
  52     -21.293    34.630   -13.337    40.012    50.302    -1.061
```

At Br15, atom 27 of the table, the tensor's principal values are -75.25, -198.96 and 274.21 V/Å². As 1 V/Å² is 10²⁰ V/m², Vzz = 27.421×10²¹ V/m², and η = |-7.525 − (-19.896)|/27.421 = 0.45. Its coupling is C_Q = eQVzz/h = 0.02418 × (308.7) × (27.421) = 204.681 MHz.

| Site | Atoms | Vzz (10²¹ V/m²) | η |
| --- | --- | --- | --- |
| Li1 | 2 | +0.069 ± 0.001 | 0.62 ± 0.04 |
| Li2 | 2 | -0.051 ± 0.007 | 0.57 ± 0.28 |
| Al1 | 2 | +0.722 ± 0.010 | 0.77 ± <0.01 |
| Al2 | 2 | +0.627 ± 0.006 | 0.22 ± 0.01 |
| Sc1 | 2 | +0.603 ± 0.013 | 0.74 ± 0.02 |
| Sc2 | 2 | -0.319 ± 0.028 | 0.96 ± 0.11 |
| Br1 | 2 | +23.663 ± 0.259 | 0.70 ± 0.10 |
| Br2 | 2 | -13.279 ± 0.885 | 0.15 ± 0.05 |
| Br3 | 2 | -12.355 ± 0.829 | 0.29 ± 0.05 |
| Br4 | 2 | -10.750 ± 0.541 | 0.26 ± 0.11 |
| Br5 | 2 | -8.852 ± 0.173 | 0.34 ± <0.01 |
| Br6 | 2 | +26.253 ± 0.124 | 0.41 ± 0.03 |
| Br7 | 2 | +23.983 ± 0.077 | 0.42 ± 0.06 |
| Br8 | 2 | -12.337 ± 0.483 | 0.68 ± 0.11 |
| Br9 | 2 | +25.725 ± 0.175 | 0.46 ± 0.07 |
| Br10 | 2 | -15.242 ± 0.951 | 0.21 ± 0.06 |
| Br11 | 2 | -15.179 ± 0.923 | 0.19 ± 0.03 |
| Br12 | 2 | +23.553 ± 0.208 | 0.69 ± 0.08 |
| Br13 | 2 | -10.966 ± 0.456 | 0.50 ± 0.11 |
| Br14 | 2 | +25.426 ± 0.090 | 0.45 ± 0.07 |
| Br15 | 2 | +27.421 ± 0.222 | 0.45 ± 0.03 |
| Br16 | 2 | -8.750 ± 0.146 | 0.29 ± <0.01 |
| Br17 | 2 | -9.583 ± 0.509 | 0.06 ± 0.13 |
| Br18 | 2 | +24.323 ± 0.269 | 0.67 ± 0.10 |
| Pb1 | 2 | -8.348 ± 0.302 | 0.68 ± 0.02 |
| Pb2 | 2 | -8.071 ± 0.444 | 0.60 ± 0.08 |

| Site | Nucleus | C_Q (MHz) | Lines with no applied or hyperfine field (MHz) |
| --- | --- | --- | --- |
| Li1 | ⁷Li | -0.067 ± 0.001 | 0.036 |
| Li2 | ⁷Li | +0.049 ± 0.006 | 0.026 |
| Al1 | ²⁷Al | +2.56 ± 0.04 | 0.58, 0.70 |
| Al2 | ²⁷Al | +2.22 ± 0.02 | 0.35, 0.66 |
| Sc1 | ⁴⁵Sc | -3.21 ± 0.07 | 0.49, 0.42, 0.65 |
| Sc2 | ⁴⁵Sc | +1.70 ± 0.15 | 0.32, 0.23, 0.33 |
| Br1 | ⁷⁹Br | +176.6 ± 1.9 | 95.2 |
| Br2 | ⁷⁹Br | -99.1 ± 6.6 | 49.7 |
| Br3 | ⁷⁹Br | -92.2 ± 6.2 | 46.8 |
| Br4 | ⁷⁹Br | -80.2 ± 4.0 | 40.6 |
| Br5 | ⁷⁹Br | -66.1 ± 1.3 | 33.7 |
| Br6 | ⁷⁹Br | +196.0 ± 0.9 | 100.7 |
| Br7 | ⁷⁹Br | +179.0 ± 0.6 | 92.1 |
| Br8 | ⁷⁹Br | -92.1 ± 3.6 | 49.4 |
| Br9 | ⁷⁹Br | +192.0 ± 1.3 | 99.4 |
| Br10 | ⁷⁹Br | -113.8 ± 7.1 | 57.3 |
| Br11 | ⁷⁹Br | -113.3 ± 6.9 | 57.0 |
| Br12 | ⁷⁹Br | +175.8 ± 1.6 | 94.6 |
| Br13 | ⁷⁹Br | -81.9 ± 3.4 | 42.6 |
| Br14 | ⁷⁹Br | +189.8 ± 0.7 | 98.0 |
| Br15 | ⁷⁹Br | +204.7 ± 1.7 | 105.8 |
| Br16 | ⁷⁹Br | -65.3 ± 1.1 | 33.1 |
| Br17 | ⁷⁹Br | -71.5 ± 3.8 | 35.8 |
| Br18 | ⁷⁹Br | +181.6 ± 2.0 | 97.4 |

## LiAlBr4, a competing phase

Within 0.02 Å its space group is P21/c, and its cell of 24 atoms has these vectors in Å, which fix x, y and z: a₁ = (0.0000, -6.7781, 0.0000); a₂ = (-7.3744, 0.0000, -0.0060); a₃ = (0.6912, 0.0000, -13.4715). Each atom's number in VASP's tables for this cell (a supercell has its own), its site and its fractional coordinates are:

```
  1 Li1   0.99079 0.65003 0.87383
  2 Li1   0.00921 0.34997 0.12617
  3 Li1   0.49079 0.34997 0.62617
  4 Li1   0.50921 0.65003 0.37383
  5 Al1   0.82278 0.79485 0.09999
  6 Al1   0.67722 0.79485 0.59999
  7 Al1   0.32278 0.20515 0.40001
  8 Al1   0.17722 0.20515 0.90001
  9 Br1   0.17275 0.19020 0.55210
 10 Br2   0.35787 0.69106 0.56755
 11 Br2   0.14213 0.69106 0.06755
 12 Br2   0.64213 0.30894 0.43245
 13 Br2   0.85787 0.30894 0.93245
 14 Br3   0.82334 0.56526 0.68717
 15 Br3   0.67666 0.56526 0.18717
 16 Br3   0.17666 0.43474 0.31283
 17 Br4   0.18305 0.93620 0.80742
 18 Br4   0.68305 0.06380 0.69257
 19 Br4   0.81695 0.06380 0.19257
 20 Br4   0.31695 0.93620 0.30742
 21 Br1   0.67275 0.80980 0.94790
 22 Br1   0.82725 0.80980 0.44790
 23 Br1   0.32725 0.19020 0.05210
 24 Br3   0.32334 0.43474 0.81283
```

| Site | Atoms in the cell | Neighbours (within 1.2 times either atom's nearest, as they are or scaled by covalent radii, with no atom but hydrogen between; a cation among anions lists only those) |
| --- | --- | --- |
| Li1 | 4 | 6 Br at 2.63–2.85 Å |
| Al1 | 4 | 4 Br at 2.29–2.33 Å |
| Br1 | 4 | 1 Al at 2.30 Å; 1 Li at 2.63 Å |
| Br2 | 4 | 1 Al at 2.33 Å; 2 Li at 2.81–2.82 Å |
| Br3 | 4 | 1 Al at 2.33 Å; 2 Li at 2.80–2.85 Å |
| Br4 | 4 | 1 Al at 2.29 Å; 1 Li at 2.67 Å |

The main run is in r²SCAN, on a 4×3×2 mesh of k-points. Its settings, its last cycles and its gradients are:

```
ENCUT = 600
LASPH = True
EDIFF = 4.8e-06
ISMEAR = 0
SIGMA = 0.03
METAGGA = R2SCAN
LEFG = True

       N       E                     dE             d eps       ncg     rms          rms(c)
DAV:   8    -0.290871739556E+03   -0.49745E-05   -0.24835E-06  1544   0.647E-03    0.134E-02
DAV:   9    -0.290871753708E+03   -0.14152E-04   -0.15840E-06  1468   0.579E-03    0.351E-03
DAV:  10    -0.290871751584E+03    0.21241E-05   -0.46416E-07  1416   0.392E-03
   1 F= -.29087175E+03 E0= -.29087175E+03  d E =-.111582E-42

Electric field gradients (V/A^2)
---------------------------------------------------------------------
 ion       V_xx      V_yy      V_zz      V_xy      V_xz      V_yz
---------------------------------------------------------------------
   1      -0.053    -0.204     0.257     0.029     0.024     0.182
   2      -0.053    -0.204     0.257     0.029     0.024     0.182
   3      -0.053    -0.204     0.257    -0.029     0.024    -0.182
   4      -0.053    -0.204     0.257    -0.029     0.024    -0.182
   5      -1.935     6.395    -4.460     1.520    -4.524    -3.127
   6      -1.935     6.395    -4.460    -1.520    -4.524     3.127
   7      -1.935     6.395    -4.460    -1.520    -4.524     3.127
   8      -1.935     6.395    -4.460     1.520    -4.524    -3.127
   9    -166.385   -37.843   204.228    42.032   -12.775  -136.018
  10     -79.306   174.128   -94.822   118.419    14.685    67.739
  11     -79.306   174.128   -94.822  -118.419    14.685   -67.739
  12     -79.306   174.128   -94.822   118.419    14.685    67.739
  13     -79.306   174.128   -94.822  -118.419    14.685   -67.739
  14      99.022   -65.821   -33.201   -89.685  -134.636   126.252
  15      99.022   -65.821   -33.201    89.685  -134.636  -126.252
  16      99.022   -65.821   -33.201   -89.685  -134.636   126.252
  17     187.251  -159.981   -27.271    25.508   184.297   -25.412
  18     187.251  -159.981   -27.271   -25.508   184.297    25.412
  19     187.251  -159.981   -27.271    25.508   184.297   -25.412
  20     187.251  -159.981   -27.271   -25.508   184.297    25.412
  21    -166.385   -37.843   204.228   -42.032   -12.775   136.018
  22    -166.385   -37.843   204.228    42.032   -12.775  -136.018
  23    -166.385   -37.843   204.228   -42.032   -12.775   136.018
  24      99.022   -65.821   -33.201    89.685  -134.636  -126.252
```

For an error bar it is repeated in LAK, on a 4×3×2 mesh of k-points. Its settings, its last cycles and its gradients are:

```
ENCUT = 600
LASPH = True
EDIFF = 4.8e-06
ISMEAR = 0
SIGMA = 0.03
METAGGA = LAK
LEFG = True

       N       E                     dE             d eps       ncg     rms          rms(c)
DAV:   9     0.217415415570E+03   -0.43102E-04   -0.21898E-06  1488   0.910E-03    0.150E-03
DAV:  10     0.217415426800E+03    0.11230E-04   -0.49923E-07  1416   0.458E-03    0.121E-03
DAV:  11     0.217415425247E+03   -0.15526E-05   -0.14349E-07  1376   0.262E-03
   1 F= 0.21741543E+03 E0= 0.21741543E+03  d E =-.799220E-47

Electric field gradients (V/A^2)
---------------------------------------------------------------------
 ion       V_xx      V_yy      V_zz      V_xy      V_xz      V_yz
---------------------------------------------------------------------
   1      -0.047    -0.258     0.305     0.043     0.010     0.191
   2      -0.047    -0.258     0.305     0.043     0.010     0.191
   3      -0.047    -0.258     0.305    -0.043     0.010    -0.191
   4      -0.047    -0.258     0.305    -0.043     0.010    -0.191
   5      -2.021     6.556    -4.535     1.512    -4.627    -3.153
   6      -2.021     6.556    -4.535    -1.512    -4.627     3.153
   7      -2.021     6.556    -4.535    -1.512    -4.627     3.153
   8      -2.021     6.556    -4.535     1.512    -4.627    -3.153
   9    -164.606   -39.593   204.200    38.449   -13.315  -136.256
  10     -80.784   176.135   -95.351   120.995    14.688    69.128
  11     -80.784   176.135   -95.351  -120.995    14.688   -69.128
  12     -80.784   176.135   -95.351   120.995    14.688    69.128
  13     -80.784   176.135   -95.351  -120.995    14.688   -69.128
  14      99.167   -65.671   -33.496   -91.873  -135.415   121.038
  15      99.167   -65.671   -33.496    91.873  -135.415  -121.038
  16      99.167   -65.671   -33.496   -91.873  -135.415   121.038
  17     184.293  -158.054   -26.240    23.073   183.615   -23.289
  18     184.293  -158.054   -26.240   -23.073   183.615    23.289
  19     184.293  -158.054   -26.240    23.073   183.615   -23.289
  20     184.293  -158.054   -26.240   -23.073   183.615    23.289
  21    -164.606   -39.593   204.200   -38.449   -13.315   136.256
  22    -164.606   -39.593   204.200    38.449   -13.315  -136.256
  23    -164.606   -39.593   204.200   -38.449   -13.315   136.256
  24      99.167   -65.671   -33.496    91.873  -135.415  -121.038
```

At Br4, atom 17 of the table, the tensor's principal values are -109.46, -183.97 and 293.43 V/Å². As 1 V/Å² is 10²⁰ V/m², Vzz = 29.343×10²¹ V/m², and η = |-10.946 − (-18.397)|/29.343 = 0.25. Its coupling is C_Q = eQVzz/h = 0.02418 × (308.7) × (29.343) = 219.023 MHz.

| Site | Atoms | Vzz (10²¹ V/m²) | η |
| --- | --- | --- | --- |
| Li1 | 4 | +0.032 ± 0.004 | 0.67 ± 0.10 |
| Al1 | 4 | -0.808 ± 0.018 | 0.99 ± 0.01 |
| Br1 | 4 | +26.720 ± 0.027 | 0.36 ± 0.03 |
| Br2 | 4 | +23.505 ± 0.365 | 0.12 ± 0.01 |
| Br3 | 4 | +24.967 ± 0.036 | 0.44 ± 0.04 |
| Br4 | 4 | +29.343 ± 0.260 | 0.25 ± 0.02 |

| Site | Nucleus | C_Q (MHz) | Lines with no applied or hyperfine field (MHz) |
| --- | --- | --- | --- |
| Li1 | ⁷Li | -0.031 ± 0.004 | 0.017 |
| Al1 | ²⁷Al | -2.86 ± 0.06 | 0.75, 0.76 |
| Br1 | ⁷⁹Br | +199.4 ± 0.2 | 101.8 |
| Br2 | ⁷⁹Br | +175.4 ± 2.7 | 87.9 |
| Br3 | ⁷⁹Br | +186.4 ± 0.3 | 96.1 |
| Br4 | ⁷⁹Br | +219.0 ± 1.9 | 110.7 |

## ScBr3, a competing phase

Within 0.02 Å its space group is R-3, and its cell of 8 atoms has these vectors in Å, which fix x, y and z: a₁ = (-6.6588, 0.0000, 0.0000); a₂ = (3.3294, -5.7667, 0.0000); a₃ = (3.3294, 1.9222, 6.2585). Each atom's number in VASP's tables for this cell (a supercell has its own), its site and its fractional coordinates are:

```
  1 Sc1   0.33290 0.66645 0.99936
  2 Sc1   0.66710 0.33355 0.00064
  3 Br1   0.48785 0.56833 0.75685
  4 Br1   0.83733 0.26900 0.75685
  5 Br1   0.81148 0.08048 0.24315
  6 Br1   0.16267 0.73100 0.24315
  7 Br1   0.51215 0.43167 0.24315
  8 Br1   0.18852 0.91952 0.75685
```

| Site | Atoms in the cell | Neighbours (within 1.2 times either atom's nearest, as they are or scaled by covalent radii, with no atom but hydrogen between; a cation among anions lists only those) |
| --- | --- | --- |
| Sc1 | 2 | 6 Br at 2.65 Å |
| Br1 | 6 | 2 Sc at 2.65 Å |

The main run is in r²SCAN, on a 5×4×4 mesh of k-points. Its settings, its last cycles and its gradients are:

```
ENCUT = 600
LASPH = True
EDIFF = 1.6e-06
ISMEAR = 0
SIGMA = 0.03
METAGGA = R2SCAN
LEFG = True

       N       E                     dE             d eps       ncg     rms          rms(c)
DAV:   6    -0.123000773195E+03   -0.25491E-05   -0.69712E-05  5472   0.488E-02    0.780E-03
DAV:   7    -0.123000770727E+03    0.24687E-05   -0.10518E-05  4560   0.435E-02    0.145E-03
DAV:   8    -0.123000771432E+03   -0.70485E-06   -0.31532E-06  2984   0.227E-02
   1 F= -.12300077E+03 E0= -.12300077E+03  d E =-.406291E-32

Electric field gradients (V/A^2)
---------------------------------------------------------------------
 ion       V_xx      V_yy      V_zz      V_xy      V_xz      V_yz
---------------------------------------------------------------------
   1       0.245     0.253    -0.498     0.004     0.003     0.003
   2       0.245     0.253    -0.498     0.004     0.003     0.003
   3      40.348   -34.510    -5.838   -63.412    42.058    72.836
   4      39.120   -33.282    -5.838    64.121    42.049   -72.841
   5     -70.713    76.550    -5.838    -0.708   -84.107     0.005
   6      39.120   -33.282    -5.838    64.121    42.049   -72.841
   7      40.348   -34.510    -5.838   -63.412    42.058    72.836
   8     -70.713    76.550    -5.838    -0.708   -84.107     0.005
```

For an error bar it is repeated in LAK, on a 5×4×4 mesh of k-points. Its settings, its last cycles and its gradients are:

```
ENCUT = 600
LASPH = True
EDIFF = 1.6e-06
ISMEAR = 0
SIGMA = 0.03
METAGGA = LAK
LEFG = True

       N       E                     dE             d eps       ncg     rms          rms(c)
DAV:   7     0.823697958108E+02   -0.70475E-05   -0.51192E-05  6024   0.776E-02    0.629E-03
DAV:   8     0.823697979989E+02    0.21881E-05   -0.32493E-06  2904   0.372E-02    0.241E-03
DAV:   9     0.823697989674E+02    0.96848E-06   -0.13978E-06  2576   0.278E-02
   1 F= 0.82369799E+02 E0= 0.82369799E+02  d E =-.993498E-14

Electric field gradients (V/A^2)
---------------------------------------------------------------------
 ion       V_xx      V_yy      V_zz      V_xy      V_xz      V_yz
---------------------------------------------------------------------
   1       0.330     0.339    -0.669     0.004     0.003     0.004
   2       0.330     0.339    -0.669     0.004     0.003     0.004
   3      39.958   -33.844    -6.114   -62.403    41.008    70.523
   4      38.648   -32.534    -6.114    63.160    40.570   -70.776
   5     -69.437    75.551    -6.114    -0.756   -81.579     0.253
   6      38.648   -32.534    -6.114    63.160    40.570   -70.776
   7      39.958   -33.844    -6.114   -62.403    41.008    70.523
   8     -69.437    75.551    -6.114    -0.756   -81.579     0.253
```

At Br1, atom 3 of the table, the tensor's principal values are 51.86, 76.56 and -128.42 V/Å². As 1 V/Å² is 10²⁰ V/m², Vzz = -12.842×10²¹ V/m², and η = |5.186 − (7.656)|/12.842 = 0.19. Its coupling is C_Q = eQVzz/h = 0.02418 × (308.7) × (-12.842) = -95.858 MHz.

| Site | Atoms | Vzz (10²¹ V/m²) | η |
| --- | --- | --- | --- |
| Sc1 | 2 | -0.050 ± 0.017 | 0.02 ± <0.01 |
| Br1 | 6 | -12.842 ± 0.314 | 0.19 ± 0.01 |

| Site | Nucleus | C_Q (MHz) | Lines with no applied or hyperfine field (MHz) |
| --- | --- | --- | --- |
| Sc1 | ⁴⁵Sc | +0.265 ± 0.091 | 0.019, 0.038, 0.057 |
| Br1 | ⁷⁹Br | -95.9 ± 2.3 | 48.2 |

## PbBr2, a competing phase

Within 0.02 Å its space group is Pnma, and its cell of 12 atoms has these vectors in Å, which fix x, y and z: a₁ = (0.0000, -4.7300, 0.0000); a₂ = (-8.0229, 0.0000, 0.0000); a₃ = (0.0000, 0.0000, -9.5833). Each atom's number in VASP's tables for this cell (a supercell has its own), its site and its fractional coordinates are:

```
  1 Br1   0.75000 0.98313 0.83826
  2 Br1   0.25000 0.01687 0.16174
  3 Br1   0.75000 0.48313 0.66174
  4 Br1   0.25000 0.51687 0.33826
  5 Br2   0.25000 0.14172 0.57960
  6 Br2   0.75000 0.85828 0.42040
  7 Br2   0.25000 0.64172 0.92040
  8 Br2   0.75000 0.35828 0.07960
  9 Pb1   0.75000 0.76562 0.08904
 10 Pb1   0.25000 0.23438 0.91096
 11 Pb1   0.75000 0.26562 0.41096
 12 Pb1   0.25000 0.73438 0.58904
```

| Site | Atoms in the cell | Neighbours (within 1.2 times either atom's nearest, as they are or scaled by covalent radii, with no atom but hydrogen between; a cation among anions lists only those) |
| --- | --- | --- |
| Br1 | 4 | 3 Pb at 2.97–3.18 Å |
| Br2 | 4 | 4 Pb at 3.03–3.27 Å; 2 Br at 3.62 Å |
| Pb1 | 4 | 7 Br at 2.97–3.27 Å |

The main run is in r²SCAN, on a 5×3×3 mesh of k-points. Its settings, its last cycles and its gradients are:

```
ENCUT = 600
LASPH = True
EDIFF = 2.4e-06
ISMEAR = 0
SIGMA = 0.03
METAGGA = R2SCAN
LEFG = True

       N       E                     dE             d eps       ncg     rms          rms(c)
DAV:   5    -0.343020092032E+03   -0.31867E-03   -0.10943E-03  2376   0.301E-01    0.223E-02
DAV:   6    -0.343020100348E+03   -0.83159E-05   -0.56035E-05  2648   0.760E-02    0.949E-03
DAV:   7    -0.343020098802E+03    0.15464E-05   -0.16285E-05  1800   0.391E-02
   1 F= -.34302010E+03 E0= -.34302010E+03  d E =-.883360E-53

Electric field gradients (V/A^2)
---------------------------------------------------------------------
 ion       V_xx      V_yy      V_zz      V_xy      V_xz      V_yz
---------------------------------------------------------------------
   1      11.667   -13.314     1.647     0.000   -47.970     0.000
   2      11.667   -13.314     1.647    -0.000   -47.970     0.000
   3      11.667   -13.314     1.647     0.000    47.970     0.000
   4      11.667   -13.314     1.647    -0.000    47.970    -0.000
   5     -51.169    35.077    16.092    -0.000   -52.230    -0.000
   6     -51.169    35.077    16.092    -0.000   -52.230    -0.000
   7     -51.169    35.077    16.092    -0.000    52.230    -0.000
   8     -51.169    35.077    16.092     0.000    52.230     0.000
   9      39.070    -2.938   -36.132     0.000    24.650    -0.000
  10      39.070    -2.938   -36.132    -0.000    24.650    -0.000
  11      39.070    -2.938   -36.132    -0.000   -24.650    -0.000
  12      39.070    -2.938   -36.132    -0.000   -24.650    -0.000
```

For an error bar it is repeated in LAK, on a 5×3×3 mesh of k-points. Its settings, its last cycles and its gradients are:

```
ENCUT = 600
LASPH = True
EDIFF = 2.4e-06
ISMEAR = 0
SIGMA = 0.03
METAGGA = LAK
LEFG = True

       N       E                     dE             d eps       ncg     rms          rms(c)
DAV:   6     0.343828243511E+03   -0.19407E-06   -0.30099E-04  2408   0.152E-01    0.214E-02
DAV:   7     0.343828257137E+03    0.13626E-04   -0.61696E-05  2128   0.580E-02    0.959E-03
DAV:   8     0.343828256312E+03   -0.82569E-06   -0.16904E-05  1664   0.201E-02
   1 F= 0.34382826E+03 E0= 0.34382826E+03  d E =-.498359-115

Electric field gradients (V/A^2)
---------------------------------------------------------------------
 ion       V_xx      V_yy      V_zz      V_xy      V_xz      V_yz
---------------------------------------------------------------------
   1      10.623   -14.459     3.836     0.000   -45.101     0.000
   2      10.623   -14.459     3.836    -0.000   -45.101    -0.000
   3      10.623   -14.459     3.836     0.000    45.101     0.000
   4      10.623   -14.459     3.836    -0.000    45.101    -0.000
   5     -48.804    35.294    13.510    -0.000   -49.105    -0.000
   6     -48.804    35.294    13.510     0.000   -49.105    -0.000
   7     -48.804    35.294    13.510    -0.000    49.105    -0.000
   8     -48.804    35.294    13.510     0.000    49.105     0.000
   9      39.535    -0.220   -39.315     0.000    26.889     0.000
  10      39.535    -0.220   -39.315    -0.000    26.889    -0.000
  11      39.535    -0.220   -39.315    -0.000   -26.889    -0.000
  12      39.535    -0.220   -39.315    -0.000   -26.889    -0.000
```

At Br2, atom 5 of the table, the tensor's principal values are 35.08, 44.58 and -79.66 V/Å². As 1 V/Å² is 10²⁰ V/m², Vzz = -7.966×10²¹ V/m², and η = |3.508 − (4.458)|/7.966 = 0.12. Its coupling is C_Q = eQVzz/h = 0.02418 × (308.7) × (-7.966) = -59.460 MHz.

| Site | Atoms | Vzz (10²¹ V/m²) | η |
| --- | --- | --- | --- |
| Br1 | 4 | +5.489 ± 0.243 | 0.51 ± 0.07 |
| Br2 | 4 | -7.966 ± 0.386 | 0.12 ± 0.05 |
| Pb1 | 4 | +4.643 ± 0.140 | 0.87 ± 0.12 |

| Site | Nucleus | C_Q (MHz) | Lines with no applied or hyperfine field (MHz) |
| --- | --- | --- | --- |
| Br1 | ⁷⁹Br | +41.0 ± 1.8 | 21.4 |
| Br2 | ⁷⁹Br | -59.5 ± 2.9 | 29.8 |

## Pictures

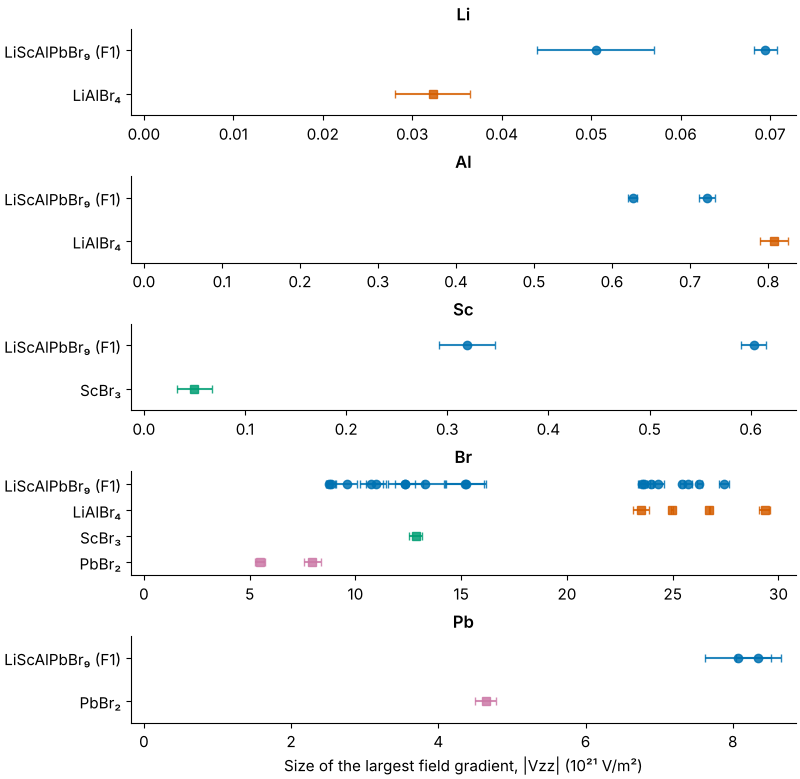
The size of the largest principal field gradient, |Vzz|, at each site of LiScAlPbBr9 (F1), as circles, and of its competing phases, as squares, in VASP's r²SCAN. A bar is the change to LAK. Each element has its own scale.

## Wall times

Each is the whole time from the start to the converged result. Like runs can differ several times over from one machine to another.

```
VASP, r²SCAN, field gradients, LiScAlPbBr9 (F1-1), 52 atoms, 600 eV, 4×2×2 k-points: 22.1 min on 60 virtual CPU cores (Intel(R) Xeon(R) Processor)
VASP, LAK, field gradients, LiScAlPbBr9 (F1-1), 52 atoms, 600 eV, 4×2×2 k-points: 15.6 min on 60 virtual CPU cores (AMD EPYC)
VASP, r²SCAN, field gradients, LiAlBr4, 24 atoms, 600 eV, 4×3×2 k-points: 18.9 min on 16 virtual CPU cores (Intel(R) Xeon(R) Processor)
VASP, LAK, field gradients, LiAlBr4, 24 atoms, 600 eV, 4×3×2 k-points: 3.0 min on 16 virtual CPU cores (Intel(R) Xeon(R) Processor)
VASP, r²SCAN, field gradients, ScBr3, 8 atoms, 600 eV, 5×4×4 k-points: 2.0 min on 16 virtual CPU cores (Intel(R) Xeon(R) Processor @ 2.80GHz)
VASP, LAK, field gradients, ScBr3, 8 atoms, 600 eV, 5×4×4 k-points: 1.7 min on 16 virtual CPU cores (AMD EPYC)
VASP, r²SCAN, field gradients, PbBr2, 12 atoms, 600 eV, 5×3×3 k-points: 1.2 min on 16 virtual CPU cores (Intel(R) Xeon(R) Processor @ 2.80GHz)
VASP, LAK, field gradients, PbBr2, 12 atoms, 600 eV, 5×3×3 k-points: 2.4 min on 16 virtual CPU cores (Intel(R) Xeon(R) Processor)
```

## Warnings and later runs

These are from the report's output for this calculation, and apply here too.

Warning: VASP freezes the atoms' inner shells, so their response is missing from its field gradients, and from their ±. In tests with a second program, our DFT code, freezing them usually left the gradients too small at Al and Pb, often by more than such a ±. Any quadrupole coupling, splitting or resonance there would share that error.

Further known sources of error: the PAW files or their frozen cores.
